# Infrared spectrum and reflectivity: Mg3TeI10, polymorph S1

The nominal charges in Mg3TeI10 are Mg +2, Te +4 and I -1.

## The lines

A vibration absorbs infrared light if it moves charge. Its dipole p is the sum over the atoms of the Born charge times the mass-weighted eigenvector over the root of the mass. The modes are from r²SCAN+rVV10 and the Born charges from r²SCAN, both in our DFT code. A line's strength, averaged over directions, is 974.88 |p|² in km/mol of cells, with p in e/√amu. For the strongest, at 174 cm⁻¹ (Au), that is 974.88 × 1.16129 = 1132.1 km/mol, or 566.1 for each of the cell's 2 formula units.

| cm⁻¹ | µm | Symmetry | Strength (km/mol per formula unit) | Share of all (%) | Share along x, y, z (%) | Kinetic energy and motion |
| --- | --- | --- | --- | --- | --- | --- |
| 16.8 | 596.4 | Au | 0.0212 | 0.0 | 90 0 10 | I 87% |
| 17.6 | 568.8 | Au | 0.0014 | 0.0 | 2 98 0 | I 87% |
| 35.8 | 278.9 | Au | 0.976 | 0.0 | 40 0 60 | I 95% |
| 36.4 | 274.5 | Au | 0.500 | 0.0 | 98 0 2 | I 90% |
| 40.2 | 248.7 | Au | 2.21 | 0.1 | 0 100 0 | I 99% |
| 44.3 | 225.7 | Au | 2.75 | 0.1 | 90 0 9 | I 95% |
| 46.7 | 214.2 | Au | 0.216 | 0.0 | 70 24 6 | I 91% |
| 53.1 | 188.3 | Au | 0.0007 | 0.0 | 82 2 16 | I 97% |
| 53.9 | 185.4 | Au | 2.34 | 0.1 | 99 0 1 | I 88% |
| 63.2 | 158.3 | Au | 0.534 | 0.0 | 9 91 0 | I 94% |
| 63.3 | 157.9 | Au | 0.185 | 0.0 | 3 97 0 | I 93% |
| 63.9 | 156.5 | Au | 0.131 | 0.0 | 72 20 8 | I 91% |
| 68.3 | 146.5 | Au | 4.62 | 0.2 | 100 0 0 | I 84% |
| 74.0 | 135.1 | Au | 2.04 | 0.1 | 82 16 2 | I 95% |
| 74.3 | 134.6 | Au | 0.632 | 0.0 | 64 35 1 | I 96% |
| 75.1 | 133.2 | Au | 4.09 | 0.1 | 6 94 0 | I 85% |
| 76.7 | 130.3 | Au | 0.646 | 0.0 | 64 14 22 | I 96% |
| 78.9 | 126.8 | Au | 0.874 | 0.0 | 98 0 2 | I 94% |
| 79.8 | 125.3 | Au | 0.287 | 0.0 | 88 6 6 | I 97% |
| 80.9 | 123.6 | Au | 1.12 | 0.0 | 62 38 0 | I 93% |
| 87.9 | 113.8 | Au | 87.9 | 3.1 | 0 100 0 | I 78%, Te 22%; stretches Te–I |
| 89.4 | 111.8 | Au | 1.66 | 0.1 | 8 92 0 | I 94% |
| 92.7 | 107.9 | Au | 4.49 | 0.2 | 93 5 2 | I 93% |
| 95.7 | 104.5 | Au | 59.4 | 2.1 | 100 0 0 | I 85%; stretches Te–I |
| 103.4 | 96.7 | Au | 1.15 | 0.0 | 94 5 1 | I 100% |
| 104.1 | 96.0 | Au | 0.721 | 0.0 | 98 0 1 | I 99% |
| 108.1 | 92.5 | Au | 12.2 | 0.4 | 0 100 0 | I 98%; stretches Te–I |
| 120.8 | 82.8 | Au | 359 | 12.6 | 97 0 3 | Te 42%, I 39%, Mg 20%; stretches Te–I |
| 160.1 | 62.5 | Au | 207 | 7.3 | 0 100 0 | I 59%, Te 40%; stretches Te–I |
| 166.7 | 60.0 | Au | 72.0 | 2.5 | 71 29 0 | Mg 86%; stretches Mg–I |
| 168.7 | 59.3 | Au | 257 | 9.0 | 21 79 0 | Mg 89%; stretches Mg–I |
| 173.9 | 57.5 | Au | 566 | 19.9 | 84 16 0 | Mg 90%; stretches Mg–I |
| 174.3 | 57.4 | Au | 135 | 4.7 | 62 6 32 | Te 48%, I 35%, Mg 17%; stretches Te–I |
| 175.4 | 57.0 | Au | 420 | 14.8 | 19 81 0 | Mg 90%; stretches Mg–I |
| 191.3 | 52.3 | Au | 15.2 | 0.5 | 4 93 3 | Mg 91%; stretches Mg–I |
| 195.6 | 51.1 | Au | 94.8 | 3.3 | 0 100 0 | Mg 92%; stretches Mg–I |
| 202.6 | 49.4 | Au | 12.3 | 0.4 | 7 92 1 | Mg 91%; stretches Mg–I |
| 204.3 | 49.0 | Au | 86.3 | 3.0 | 54 0 46 | Mg 72%, Te 18%; stretches Mg–I |
| 226.4 | 44.2 | Au | 85.8 | 3.0 | 28 0 72 | Mg 76%; stretches Mg–I |
| 230.9 | 43.3 | Au | 21.0 | 0.7 | 6 0 94 | Mg 93%; stretches Mg–I |
| 232.8 | 42.9 | Au | 0.345 | 0.0 | 5 2 94 | Mg 94%; stretches Mg–I |
| 273.9 | 36.5 | Au | 322 | 11.3 | 0 0 100 | Mg 90%; stretches Mg–I |

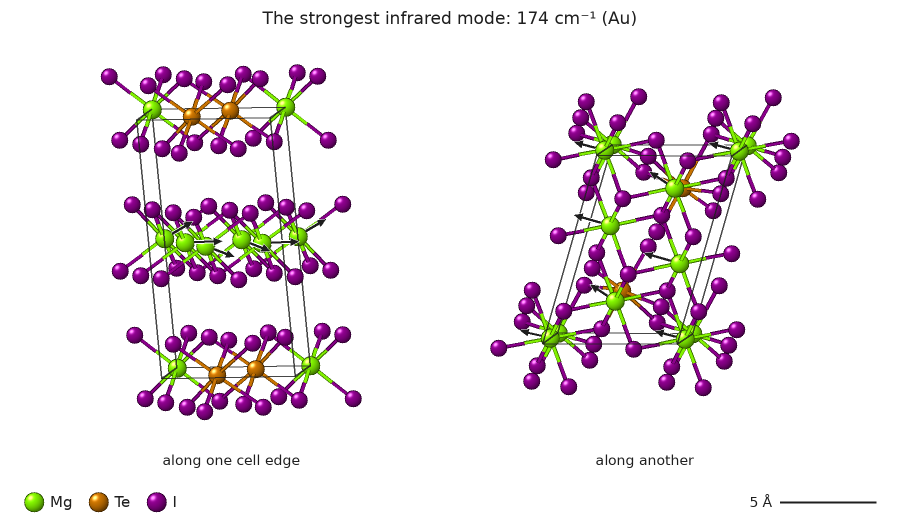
The strongest infrared mode of polymorph S1 of Mg3TeI10, at 174 cm⁻¹ (Au). Its kinetic energy and motion: Mg 90%; stretches Mg–I. The arrows give the atoms' displacements, much enlarged and seen along two edges of the cell. Those under 15% of the largest are left out.

## The spectrum

A line's oscillator tensor is S(αβ) = 4π(e²/4πε₀) p(α) p(β)/V, with e²/4πε₀ = 14.400 eV Å and V = 1035.35 Å³, times 521.47² to put it in cm⁻². With ε∞, from the permittivity's run, in the last row:

| cm⁻¹ | S xx | yy | zz | yz | xz | xy |
| --- | --- | --- | --- | --- | --- | --- |
| 16.8 | 2 | 0 | 0 | 0 | -1 | 0 |
| 17.6 | 0 | 0 | 0 | 0 | 0 | 0 |
| 35.8 | 38 | 0 | 57 | -3 | 47 | -2 |
| 36.4 | 48 | 0 | 1 | 0 | 7 | -1 |
| 40.2 | 0 | 215 | 0 | 1 | 0 | -2 |
| 44.3 | 243 | 0 | 25 | -3 | 78 | -11 |
| 46.7 | 15 | 5 | 1 | 3 | 4 | 9 |
| 53.1 | 0 | 0 | 0 | 0 | 0 | 0 |
| 53.9 | 225 | 0 | 2 | 0 | -23 | -2 |
| 63.2 | 4 | 48 | 0 | -1 | 0 | 15 |
| 63.3 | 1 | 17 | 0 | -1 | 0 | 3 |
| 63.9 | 9 | 3 | 1 | 2 | -3 | -5 |
| 68.3 | 450 | 0 | 0 | 0 | -13 | -6 |
| 74.0 | 163 | 32 | 4 | 11 | 25 | 72 |
| 74.3 | 39 | 22 | 1 | 3 | -5 | -29 |
| 75.1 | 23 | 376 | 0 | -14 | 3 | -92 |
| 76.7 | 41 | 9 | 14 | -11 | 24 | -19 |
| 78.9 | 83 | 0 | 2 | 0 | -13 | -1 |
| 79.8 | 25 | 2 | 2 | 2 | -7 | -6 |
| 80.9 | 67 | 42 | 0 | 2 | 2 | 53 |
| 87.9 | 0 | 8571 | 0 | -25 | 0 | -28 |
| 89.4 | 13 | 149 | 0 | 3 | 1 | 45 |
| 92.7 | 409 | 22 | 7 | 13 | -54 | -94 |
| 95.7 | 5793 | 0 | 2 | 0 | -108 | 9 |
| 103.4 | 106 | 5 | 1 | -3 | -12 | 24 |
| 104.1 | 69 | 0 | 1 | 0 | -8 | -4 |
| 108.1 | 0 | 1192 | 0 | -6 | 0 | 3 |
| 120.8 | 33851 | 0 | 1160 | 12 | 6266 | 66 |
| 160.1 | 7 | 20185 | 0 | -14 | 0 | -372 |
| 166.7 | 4969 | 2056 | 0 | -14 | 22 | -3196 |
| 168.7 | 5159 | 19863 | 4 | -276 | -141 | 10123 |
| 173.9 | 46581 | 8572 | 39 | -579 | 1350 | -19982 |
| 174.3 | 8201 | 725 | 4255 | 1757 | -5907 | -2439 |
| 175.4 | 7754 | 33178 | 20 | -818 | -395 | 16040 |
| 191.3 | 66 | 1375 | 41 | -237 | -52 | 302 |
| 195.6 | 22 | 9220 | 1 | 113 | -6 | -455 |
| 202.6 | 85 | 1105 | 13 | -120 | -33 | 306 |
| 204.3 | 4568 | 4 | 3845 | 117 | -4191 | -127 |
| 226.4 | 2328 | 2 | 6038 | 117 | 3749 | 73 |
| 230.9 | 122 | 9 | 1920 | -129 | 484 | -32 |
| 232.8 | 2 | 1 | 32 | -4 | -7 | 1 |
| 273.9 | 2 | 0 | 31416 | 103 | 218 | 1 |
| ε∞ | 5.397 | 5.243 | 4.400 | -0.001 | 0.058 | -0.001 |

Each line is a damped oscillator, which adds S/(ω₀² − ω² − iγω) to ε∞. A harmonic calculation gives no γ, so for drawing and tabulating the curves it is set to 3 cm⁻¹ plus 2% of ω₀, which is a setting and not a result. The peaks' heights rest on that, and their areas don't. With the complex index N = √ε, the reflectivity at normal incidence is |(N − 1)/(N + 1)|² and the absorption coefficient is 4πω Im N, with ω in cm⁻¹. Where a line is strong enough for its longitudinal frequency to lie well above it compared with the damping, the real part of the permittivity along its polarisation is negative over much of the range between the two, so light of that polarisation is strongly reflected there (a reststrahlen band), with a peak reflectivity that depends on the assumed damping. The permittivity has off-diagonal entries, which mix the polarisations, so these curves from its diagonal are approximate.

| cm⁻¹ | ε xx (real, imaginary) | ε yy (real, imaginary) | ε zz (real, imaginary) | Reflectivity along x, y, z (%) | Mean absorption (cm⁻¹) |
| --- | --- | --- | --- | --- | --- |
| 4 | 11.46, 0.01 | 9.97, 0.01 | 5.36, 0.00 | 29.6 26.9 15.7 | 0.0502 |
| 8 | 11.49, 0.02 | 9.99, 0.02 | 5.36, 0.00 | 29.6 27.0 15.7 | 0.207 |
| 12 | 11.53, 0.04 | 10.02, 0.02 | 5.36, 0.00 | 29.7 27.0 15.8 | 0.499 |
| 16 | 11.60, 0.07 | 10.06, 0.03 | 5.37, 0.01 | 29.8 27.1 15.8 | 1.21 |
| 20 | 11.65, 0.07 | 10.12, 0.04 | 5.38, 0.01 | 29.9 27.2 15.8 | 1.59 |
| 24 | 11.78, 0.08 | 10.21, 0.06 | 5.41, 0.02 | 30.1 27.4 15.9 | 2.48 |
| 28 | 11.94, 0.12 | 10.33, 0.08 | 5.45, 0.03 | 30.4 27.6 16.0 | 4.28 |
| 32 | 12.21, 0.23 | 10.51, 0.13 | 5.53, 0.09 | 30.8 27.9 16.3 | 9.70 |
| 36 | 12.24, 0.80 | 10.82, 0.32 | 5.33, 0.44 | 30.9 28.5 15.7 | 38.9 |
| 40 | 12.35, 0.49 | 10.53, 1.49 | 5.24, 0.10 | 31.0 28.3 15.4 | 53.8 |
| 44 | 12.35, 1.61 | 10.00, 0.39 | 5.28, 0.18 | 31.3 27.0 15.5 | 60.7 |
| 48 | 11.87, 0.62 | 10.38, 0.22 | 5.24, 0.06 | 30.3 27.7 15.4 | 27.6 |
| 52 | 12.58, 0.83 | 10.70, 0.19 | 5.29, 0.03 | 31.4 28.3 15.5 | 33.4 |
| 56 | 12.00, 0.77 | 11.03, 0.22 | 5.32, 0.02 | 30.5 28.9 15.6 | 35.3 |
| 60 | 12.69, 0.46 | 11.44, 0.33 | 5.35, 0.02 | 31.6 29.6 15.7 | 29.4 |
| 64 | 13.41, 0.70 | 11.70, 0.55 | 5.37, 0.02 | 32.7 30.0 15.8 | 48.5 |
| 68 | 13.51, 1.92 | 12.32, 0.54 | 5.40, 0.02 | 33.1 31.0 15.8 | 97.8 |
| 72 | 13.39, 1.18 | 13.30, 1.05 | 5.43, 0.03 | 32.7 32.5 15.9 | 94.0 |
| 76 | 13.68, 1.23 | 13.33, 1.99 | 5.43, 0.07 | 33.1 32.8 16.0 | 144 |
| 80 | 14.38, 1.21 | 15.20, 2.18 | 5.43, 0.05 | 34.1 35.3 15.9 | 150 |
| 84 | 15.52, 1.14 | 18.97, 5.95 | 5.46, 0.03 | 35.5 40.6 16.1 | 291 |
| 88 | 17.49, 1.89 | 8.94, 20.91 | 5.51, 0.03 | 37.9 49.8 16.2 | 1054 |
| 92 | 20.25, 5.30 | 1.22, 5.51 | 5.54, 0.05 | 41.5 28.4 16.3 | 802 |
| 96 | 13.13, 13.18 | 4.90, 1.93 | 5.58, 0.05 | 42.2 16.3 16.4 | 841 |
| 100 | 11.01, 4.18 | 7.00, 1.16 | 5.64, 0.05 | 30.9 20.8 16.6 | 356 |
| 104 | 14.53, 2.80 | 8.51, 1.26 | 5.71, 0.07 | 34.7 24.3 16.8 | 260 |
| 108 | 18.00, 2.96 | 8.47, 2.65 | 5.82, 0.10 | 38.7 25.3 17.1 | 370 |
| 112 | 22.93, 5.00 | 8.10, 1.11 | 5.99, 0.18 | 43.5 23.3 17.6 | 352 |
| 116 | 31.18, 13.00 | 9.08, 0.65 | 6.28, 0.46 | 50.6 25.3 18.5 | 651 |
| 120 | 23.20, 48.21 | 9.89, 0.56 | 6.02, 1.67 | 63.0 26.8 18.8 | 2171 |
| 124 | -15.46, 21.78 | 10.63, 0.56 | 4.72, 0.77 | 70.8 28.2 14.0 | 2521 |
| 128 | -6.47, 6.78 | 11.40, 0.61 | 5.05, 0.26 | 62.3 29.5 14.8 | 1588 |
| 132 | -0.70, 3.31 | 12.25, 0.71 | 5.28, 0.14 | 30.8 30.9 15.5 | 863 |
| 136 | 2.81, 2.13 | 13.25, 0.87 | 5.43, 0.11 | 12.0 32.4 16.0 | 422 |
| 140 | 5.33, 1.67 | 14.49, 1.12 | 5.56, 0.10 | 17.0 34.2 16.3 | 308 |
| 144 | 7.45, 1.54 | 16.11, 1.55 | 5.67, 0.10 | 22.1 36.3 16.7 | 298 |
| 148 | 9.48, 1.63 | 18.38, 2.35 | 5.80, 0.11 | 26.4 38.9 17.1 | 346 |
| 152 | 11.71, 1.96 | 21.83, 4.15 | 5.93, 0.13 | 30.4 42.4 17.5 | 480 |
| 156 | 14.47, 2.72 | 27.05, 9.81 | 6.11, 0.17 | 34.6 47.6 18.0 | 862 |
| 160 | 18.35, 4.49 | 21.33, 24.62 | 6.33, 0.24 | 39.5 52.8 18.6 | 1970 |
| 164 | 23.91, 9.65 | 16.20, 17.92 | 6.67, 0.41 | 45.7 47.4 19.6 | 2089 |
| 168 | 25.82, 21.01 | 17.00, 28.77 | 7.20, 0.88 | 51.8 54.8 21.1 | 3491 |
| 172 | 24.30, 42.53 | 9.91, 30.83 | 7.52, 2.63 | 61.0 56.8 23.4 | 5287 |
| 176 | -22.09, 42.85 | -12.98, 38.17 | 4.24, 3.08 | 74.4 69.6 17.8 | 8697 |
| 180 | -21.36, 13.94 | -18.04, 13.92 | 4.29, 1.05 | 80.4 77.1 13.0 | 7246 |
| 184 | -13.59, 6.01 | -10.62, 6.37 | 4.92, 0.53 | 81.7 75.4 14.5 | 5613 |
| 188 | -8.81, 3.39 | -5.41, 4.79 | 5.39, 0.42 | 80.6 62.4 15.9 | 4429 |
| 192 | -5.73, 2.33 | -2.53, 6.30 | 5.79, 0.45 | 76.6 45.5 17.1 | 3774 |
| 196 | -3.45, 1.94 | -5.13, 8.55 | 6.25, 0.62 | 66.3 55.8 18.5 | 3938 |
| 200 | -1.59, 2.38 | -6.04, 4.18 | 6.80, 1.29 | 41.5 67.5 20.4 | 3623 |
| 204 | -1.84, 4.01 | -4.65, 2.44 | 5.89, 2.87 | 41.0 70.1 20.4 | 3904 |
| 208 | -2.75, 2.18 | -3.24, 1.34 | 4.61, 1.52 | 57.1 72.2 14.8 | 3447 |
| 212 | -1.61, 1.14 | -2.07, 0.88 | 5.24, 0.82 | 55.4 68.9 15.7 | 2654 |
| 216 | -0.61, 0.84 | -1.20, 0.65 | 5.93, 0.80 | 37.6 61.0 17.7 | 1996 |
| 220 | 0.23, 0.86 | -0.52, 0.51 | 6.69, 1.27 | 11.7 45.8 20.1 | 1486 |
| 224 | 0.78, 1.40 | 0.03, 0.41 | 7.06, 3.00 | 8.7 20.2 23.0 | 1532 |
| 228 | 0.11, 1.52 | 0.48, 0.35 | 4.42, 3.85 | 16.5 4.2 20.4 | 1840 |
| 232 | 0.30, 0.76 | 0.86, 0.29 | 3.46, 2.31 | 9.8 0.7 13.8 | 1222 |
| 236 | 0.77, 0.44 | 1.18, 0.25 | 3.84, 1.08 | 1.8 0.5 11.5 | 624 |
| 240 | 1.16, 0.31 | 1.47, 0.22 | 4.48, 0.66 | 0.7 1.1 13.1 | 392 |
| 244 | 1.48, 0.25 | 1.72, 0.19 | 5.02, 0.54 | 1.2 1.9 14.8 | 300 |
| 248 | 1.75, 0.21 | 1.94, 0.17 | 5.51, 0.53 | 2.1 2.8 16.3 | 262 |
| 252 | 1.98, 0.18 | 2.14, 0.15 | 6.04, 0.62 | 3.0 3.6 17.9 | 254 |
| 256 | 2.18, 0.15 | 2.32, 0.14 | 6.67, 0.82 | 3.8 4.3 19.7 | 274 |
| 260 | 2.36, 0.14 | 2.48, 0.12 | 7.50, 1.23 | 4.5 5.0 22.0 | 335 |
| 264 | 2.53, 0.12 | 2.62, 0.11 | 8.70, 2.17 | 5.2 5.6 25.3 | 484 |
| 268 | 2.67, 0.11 | 2.76, 0.10 | 10.28, 4.69 | 5.8 6.2 30.4 | 874 |
| 272 | 2.80, 0.10 | 2.88, 0.09 | 8.91, 11.36 | 6.4 6.7 38.6 | 1960 |
| 276 | 2.92, 0.09 | 2.99, 0.09 | -1.47, 10.85 | 6.9 7.1 46.6 | 2941 |
| 280 | 3.03, 0.09 | 3.09, 0.08 | -2.34, 4.41 | 7.3 7.6 44.5 | 2301 |
| 284 | 3.14, 0.08 | 3.19, 0.07 | -0.80, 2.05 | 7.8 7.9 31.3 | 1506 |
| 288 | 3.23, 0.07 | 3.27, 0.07 | 0.33, 1.14 | 8.1 8.3 11.4 | 839 |
| 292 | 3.32, 0.07 | 3.36, 0.06 | 1.08, 0.72 | 8.5 8.6 2.6 | 450 |
| 296 | 3.40, 0.06 | 3.43, 0.06 | 1.60, 0.50 | 8.8 8.9 2.2 | 282 |
| 300 | 3.48, 0.06 | 3.50, 0.05 | 1.98, 0.36 | 9.1 9.2 3.2 | 200 |
| 304 | 3.55, 0.05 | 3.57, 0.05 | 2.27, 0.28 | 9.4 9.5 4.3 | 153 |
| 308 | 3.62, 0.05 | 3.63, 0.05 | 2.50, 0.22 | 9.7 9.7 5.2 | 123 |
| 312 | 3.68, 0.05 | 3.69, 0.05 | 2.69, 0.18 | 9.9 9.9 5.9 | 103 |
| 316 | 3.74, 0.05 | 3.75, 0.04 | 2.84, 0.15 | 10.1 10.2 6.5 | 88.2 |
| 320 | 3.80, 0.04 | 3.80, 0.04 | 2.97, 0.12 | 10.4 10.4 7.1 | 77.0 |
| 324 | 3.85, 0.04 | 3.85, 0.04 | 3.08, 0.11 | 10.6 10.5 7.5 | 68.3 |
| 328 | 3.90, 0.04 | 3.89, 0.04 | 3.17, 0.09 | 10.7 10.7 7.9 | 61.3 |
| 332 | 3.95, 0.04 | 3.94, 0.03 | 3.25, 0.08 | 10.9 10.9 8.2 | 55.6 |

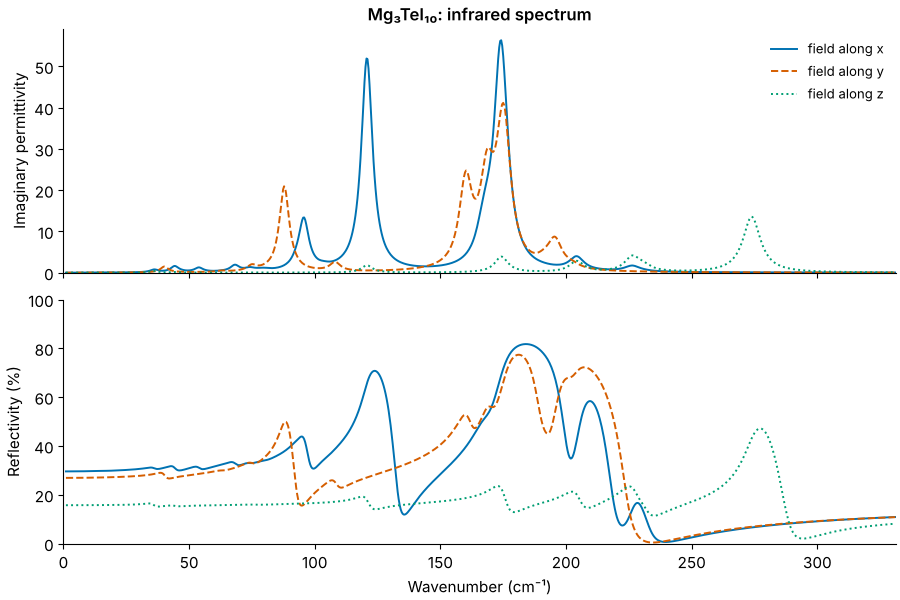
The imaginary permittivity (top) and the reflectivity at normal incidence (bottom) of polymorph S1 of Mg3TeI10, for light polarised along each Cartesian axis. Each line has an assumed width of 3 cm⁻¹ plus 2% of its frequency.

Without damping, the widest bands of negative permittivity are 174–200 cm⁻¹ along x; 203–224 cm⁻¹ along y; 274–288 cm⁻¹ along z. The widest bands were found on a grid that stops at some weak modes' narrow breaks and steps over others; with no break under 0.5 cm⁻¹ ending one, the widest is 196–224 cm⁻¹ along y; only bands with an end that moves by over 3% are named, and only for this ordering.

## Error bars

The whole strength is 2846 ± 144 km/mol per formula unit. Worked out again, it changes by 143.1 with the Born charges raised by the program's estimate of their error.

The error bars are numerical, and rounded up. They leave out the functional's own error, which is usually the larger, and all effects of temperature.

## Limits

Widths are assumed. Overtones, combinations, free carriers and the shifts that a powder's grains cause are left out.
